# The Hubbard U: Sr6Eu3Mn2CoCl24, polymorph S943

The nominal charges in Sr6Eu3Mn2CoCl24 are Sr +2, Eu +2, Mn +2, Co +2 and Cl -1.

Semilocal functionals spread the electrons of a partly filled d or f shell too far, because each electron partly repels itself. DFT+U adds a penalty on fractional occupations of that shell, and its strength U has to come from somewhere. Here it is calculated in VASP 6.6.1 with r²SCAN.

The structure is polymorph S943. These are its lattice vectors in Å, and its atoms with their fractional coordinates:

```
   9.1725    0.0000    0.0000
  -4.5475    8.7599    0.0000
  -0.0516   -1.2232   11.0971
1 Cl 0.6982 0.1731 0.1904
2 Cl 0.6138 0.5011 0.1581
3 Cl 0.1205 0.4912 0.1568
4 Cl 0.8095 0.3968 0.9309
5 Cl 0.5107 0.7847 0.2587
6 Cl 0.6871 0.7009 0.4827
7 Cl 0.8271 0.9038 0.0838
8 Cl 0.0055 0.7709 0.2668
9 Cl 0.3076 0.3766 0.9214
10 Cl 0.2193 0.6612 0.8064
11 Cl 0.6817 0.6626 0.8085
12 Cl 0.6365 0.0407 0.5010
13 Cl 0.1123 0.9990 0.8610
14 Cl 0.3113 0.8918 0.0787
15 Cl 0.4785 0.2038 0.7251
16 Cl 0.6168 0.9939 0.8820
17 Cl 0.1318 0.0231 0.5142
18 Cl 0.0152 0.3019 0.4206
19 Cl 0.5359 0.3090 0.4253
20 Cl 0.2192 0.1652 0.2027
21 Cl 0.8915 0.5366 0.5955
22 Cl 0.9667 0.2303 0.7209
23 Cl 0.2452 0.6930 0.4763
24 Cl 0.3470 0.4466 0.6120
25 Mn 0.1975 0.1811 0.7078
26 Mn 0.6171 0.4453 0.6452
27 Co 0.0977 0.4679 0.6300
28 Sr 0.9775 0.7171 0.9833
29 Sr 0.4722 0.7019 0.0044
30 Sr 0.4721 0.2005 0.9994
31 Sr 0.9601 0.2038 0.9884
32 Sr 0.5152 0.8060 0.6572
33 Sr 0.3582 0.4744 0.3374
34 Eu 0.8581 0.4680 0.3287
35 Eu 0.8541 0.9712 0.3463
36 Eu 0.3555 0.9751 0.3410
```

## The U that matches a hybrid functional

A hybrid functional removes part of the same self-interaction error as a U does, with no parameter for each element. So one way to fix U is to ask at which value r²SCAN+U leaves the same moment on the open shell as HSE06 does. That moment measures how far the shell's electrons are shared with its neighbours. All these runs have the cell of 36 atoms, a 2×2×1 k-mesh and a cutoff of 500 eV, so that they can be compared directly. The U has Dudarev's form, in which it stands for U − J, and is the same on every open shell. Every run starts from the orbitals at U = 4 eV, directly or through its neighbours in U, and is restarted if it doesn't settle, sometimes from free atoms. The inputs shown are excerpts, and the cycles shown are the last start's last. HSE06 has PRECFOCK = Fast. In the tables of moments, ion 25 is Mn, ion 26 is Mn, ion 27 is Co, ion 34 is Eu, ion 35 is Eu, ion 36 is Eu.

### r²SCAN+U at U = 4 eV

```
ENCUT = 500
LASPH = True
LMAXMIX = 6
EDIFF = 3.6e-05
ISMEAR = 0
SIGMA = 0.03
ISPIN = 2
LDAU = True
LDAUTYPE = 2
LDAUL = -1 2 2 -1 3
LDAUU = 0 4 4 0 4
LDAUJ = 0 0 0 0 0
METAGGA = R2SCAN
ISTART = 0
ICHARG = 2
```

```
DAV:  45    -0.511809577958E+03   -0.14324E-03   -0.22432E-04  3570   0.233E-01    0.418E-02
DAV:  46    -0.511809551192E+03    0.26767E-04   -0.45533E-05  2985   0.104E-01
   1 F= -.51180955E+03 E0= -.51180955E+03  d E =-.547982E-23  mag=    33.9997

 magnetization (x)
# of ion       s       p       d       f       tot
   25        0.022   0.022   4.454   0.000   4.498
   26        0.023   0.023   4.455   0.000   4.502
   27        0.014   0.012   2.702   0.000   2.728
   34       -0.023  -0.179   0.017   6.779   6.594
   35       -0.023  -0.179   0.017   6.781   6.597
   36       -0.023  -0.179   0.017   6.781   6.597
```

| Spin | Highest filled level (eV) | Lowest empty level (eV) |
| --- | --- | --- |
| 1 | 4.5421 | 6.8259 |
| 2 | 1.6696 | 5.2252 |

The gap is 5.2252 − (4.5421) = 0.6831 eV.

### r²SCAN+U at U = 6 eV

```
DAV:  11    -0.509736608754E+03    0.18274E-03   -0.83261E-04  5940   0.230E-01    0.292E-01
DAV:  12    -0.509736601222E+03    0.75326E-05   -0.34357E-04  4965   0.183E-01
   1 F= -.50973660E+03 E0= -.50973660E+03  d E =-.215939E-25  mag=    34.0000

 magnetization (x)
# of ion       s       p       d       f       tot
   25        0.022   0.022   4.499   0.000   4.543
   26        0.023   0.023   4.500   0.000   4.547
   27        0.014   0.013   2.741   0.000   2.767
   34       -0.022  -0.176   0.016   6.807   6.626
   35       -0.022  -0.176   0.016   6.810   6.628
   36       -0.022  -0.176   0.016   6.810   6.628
```

| Spin | Highest filled level (eV) | Lowest empty level (eV) |
| --- | --- | --- |
| 1 | 3.7458 | 6.8259 |
| 2 | 1.6741 | 6.0511 |

The gap is 6.0511 − (3.7458) = 2.3053 eV.

### r²SCAN+U at U = 8 eV

```
DAV:  12    -0.507864554227E+03    0.36670E-04   -0.67632E-04  5745   0.221E-01    0.110E-01
DAV:  13    -0.507864564749E+03   -0.10522E-04   -0.67847E-05  3390   0.559E-02
   1 F= -.50786456E+03 E0= -.50786456E+03  d E =-.287025E-13  mag=    34.0000

 magnetization (x)
# of ion       s       p       d       f       tot
   25        0.022   0.022   4.537   0.000   4.581
   26        0.023   0.023   4.538   0.000   4.584
   27        0.014   0.013   2.770   0.000   2.797
   34       -0.021  -0.173   0.016   6.833   6.655
   35       -0.021  -0.173   0.015   6.835   6.657
   36       -0.021  -0.173   0.015   6.835   6.657
```

| Spin | Highest filled level (eV) | Lowest empty level (eV) |
| --- | --- | --- |
| 1 | 2.9179 | 6.8316 |
| 2 | 1.6777 | 6.8421 |

The gap is 6.8316 − (2.9179) = 3.9137 eV.

### r²SCAN+U at U = 10 eV

```
DAV:  12    -0.506167345892E+03    0.30292E-04   -0.54828E-04  5220   0.165E-01    0.837E-02
DAV:  13    -0.506167339309E+03    0.65830E-05   -0.95503E-05  4095   0.866E-02
   1 F= -.50616734E+03 E0= -.50616734E+03  d E =-.896299E-19  mag=    34.0000

 magnetization (x)
# of ion       s       p       d       f       tot
   25        0.022   0.022   4.570   0.000   4.614
   26        0.023   0.023   4.571   0.000   4.616
   27        0.014   0.013   2.792   0.000   2.820
   34       -0.021  -0.170   0.015   6.857   6.682
   35       -0.020  -0.170   0.015   6.859   6.683
   36       -0.020  -0.170   0.015   6.859   6.683
```

| Spin | Highest filled level (eV) | Lowest empty level (eV) |
| --- | --- | --- |
| 1 | 2.1113 | 6.8410 |
| 2 | 1.6792 | 7.4206 |

The gap is 6.8410 − (2.1113) = 4.7297 eV.

### HSE06

```
ENCUT = 500
LASPH = True
LMAXMIX = 6
EDIFF = 0.000144
ISMEAR = 0
SIGMA = 0.03
ISPIN = 2
GGA = PE
LHFCALC = True
HFSCREEN = 0.20787
PRECFOCK = Fast
ISTART = 1
ICHARG = 0
```

```
DAV:  12    -0.289803141130E+03   -0.14685E-03   -0.10069E-03  3080   0.190E-01    0.877E-01
DAV:  13    -0.289803272651E+03   -0.13152E-03   -0.80612E-04  3050   0.179E-01
   1 F= -.28980327E+03 E0= -.28980327E+03  d E =-.787653E-41  mag=    34.0000

 magnetization (x)
# of ion       s       p       d       f       tot
   25        0.016   0.020   4.386   0.000   4.423
   26        0.017   0.022   4.389   0.000   4.428
   27        0.011   0.011   2.661   0.000   2.683
   34        0.006  -0.051   0.016   6.745   6.716
   35        0.006  -0.051   0.016   6.748   6.719
   36        0.005  -0.051   0.016   6.748   6.719
```

| Spin | Highest filled level (eV) | Lowest empty level (eV) |
| --- | --- | --- |
| 1 | 4.2057 | 7.0547 |
| 2 | 1.0987 | 4.9621 |

The gap is 4.9621 − (4.2057) = 0.7564 eV.

The electrons didn't settle at U = 2 eV.

### Matching

The gap matches HSE06's at U = 4 + 2 × (0.7564 − 0.6831) / (2.3053 − 0.6831) = 4.09 eV. Between those runs, 0.1 eV of gap is worth 0.12 eV of U.

No U of the scan gives Mn the moment that it has in HSE06.

No U of the scan gives Co the moment that it has in HSE06.

No U of the scan gives Eu the moment that it has in HSE06.

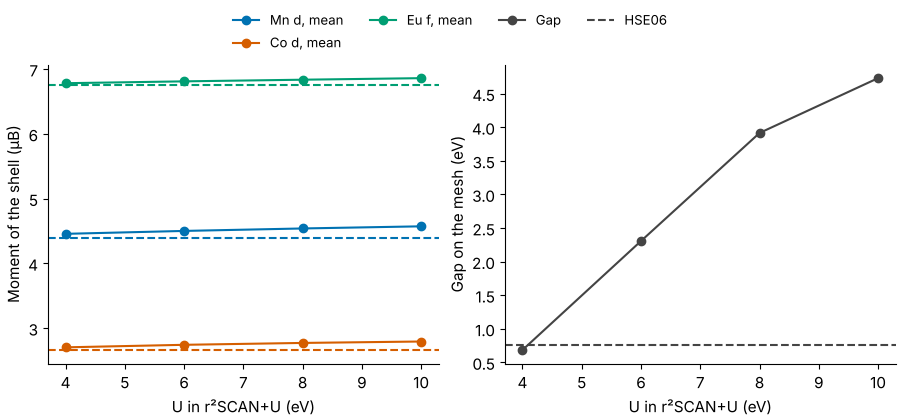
The open shell's moment (left) and the gap (right) in r²SCAN+U against U. The dashed lines are HSE06's values on the same cell and k-mesh.

## The U that is adopted

All of this crystal's polymorphs share one U for each element, so that their results can be compared. It was fixed on polymorph F3, and is rounded to 0.1 eV. Each of Mn and Co takes the lowest U that gives half of HSE06's gap, which by convention is the least that a shell is given. Eu takes the U that matches HSE06's gap, since an f shell bonds little, and its U mainly places its levels.

| Element | U (eV) | Fixed by |
| --- | --- | --- |
| Mn | 3.0 | half of HSE06's gap |
| Co | 3.0 | half of HSE06's gap |
| Eu | 4.1 | HSE06's gap |

That U was fixed without the runs above, on state F3-25 of polymorph F3, which gave this scan.

A hybrid functional removes part of the same self-interaction error as a U does, with no parameter for each element. So one way to fix U is to ask at which value r²SCAN+U leaves the same moment on the open shell as HSE06 does. That moment measures how far the shell's electrons are shared with its neighbours. All these runs have the cell of 36 atoms, a 2×2×1 k-mesh and a cutoff of 500 eV, so that they can be compared directly. The U has Dudarev's form, in which it stands for U − J, and is the same on every open shell. The runs at U = 1 eV start from free atoms, like that at 4, as not every step away from it settled. Any other run, and HSE06, goes on from its orbitals. The inputs shown are excerpts, and the cycles shown are the last start's last. HSE06 has PRECFOCK = Fast. In the tables of moments, ion 25 is Mn, ion 26 is Mn, ion 27 is Co, ion 34 is Eu, ion 35 is Eu, ion 36 is Eu.

### r²SCAN+U at U = 1 eV, in state F3-25

```
DAV:  74    -0.516032648731E+03   -0.32189E-02   -0.73808E-04  4995   0.133E-01    0.196E+00
DAV:  75    -0.516032645890E+03    0.28415E-05   -0.21075E-04  3555   0.586E-02
   1 F= -.51603265E+03 E0= -.51602310E+03  d E =-.190823E-01  mag=    33.4379

 magnetization (x)
# of ion       s       p       d       f       tot
   25        0.022   0.028   4.368  -0.000   4.418
   26        0.022   0.027   4.369  -0.000   4.419
   27        0.011   0.016   2.348  -0.000   2.375
   34       -0.024  -0.184   0.019   6.570   6.381
   35       -0.024  -0.184   0.020   6.737   6.549
   36       -0.024  -0.184   0.020   6.595   6.406
```

| Spin | Highest filled level (eV) | Lowest empty level (eV) |
| --- | --- | --- |
| 1 | 4.3939 | 6.5242 |
| 2 | 2.1849 | 4.4126 |

The gap is 4.4126 − (4.3939) = 0.0187 eV.

### r²SCAN+U at U = 2 eV, in state F3-25

```
DAV:  34    -0.514657488784E+03   -0.54300E-04   -0.27057E-04  4710   0.528E-02    0.350E-01
DAV:  35    -0.514657512960E+03   -0.24176E-04   -0.30616E-05  3210   0.340E-02
   1 F= -.51465751E+03 E0= -.51465737E+03  d E =-.288213E-03  mag=    33.9393

 magnetization (x)
# of ion       s       p       d       f       tot
   25        0.023   0.027   4.400   0.000   4.450
   26        0.023   0.027   4.401   0.000   4.451
   27        0.012   0.018   2.646  -0.000   2.676
   34       -0.024  -0.181   0.018   6.750   6.563
   35       -0.024  -0.181   0.019   6.748   6.562
   36       -0.024  -0.181   0.019   6.744   6.558
```

| Spin | Highest filled level (eV) | Lowest empty level (eV) |
| --- | --- | --- |
| 1 | 4.4830 | 6.4976 |
| 2 | 0.8764 | 4.5986 |

The gap is 4.5986 − (4.4830) = 0.1156 eV.

### r²SCAN+U at U = 4 eV, in state F3-25

```
ENCUT = 500
LASPH = True
LMAXMIX = 6
EDIFF = 3.6e-05
ISMEAR = 0
SIGMA = 0.03
ISPIN = 2
LDAU = True
LDAUTYPE = 2
LDAUL = -1 2 2 -1 3
LDAUU = 0 4 4 0 4
LDAUJ = 0 0 0 0 0
METAGGA = R2SCAN
ISTART = 0
ICHARG = 2
```

```
DAV:  25    -0.512341419915E+03   -0.33148E-04   -0.37171E-04  3825   0.884E-02    0.457E-02
DAV:  26    -0.512341423683E+03   -0.37674E-05   -0.22612E-04  3630   0.138E-01
   1 F= -.51234142E+03 E0= -.51234142E+03  d E =-.768382E-43  mag=    34.0004

 magnetization (x)
# of ion       s       p       d       f       tot
   25        0.023   0.027   4.455   0.000   4.505
   26        0.023   0.027   4.456   0.000   4.506
   27        0.013   0.018   2.698  -0.000   2.729
   34       -0.022  -0.178   0.017   6.780   6.597
   35       -0.022  -0.178   0.017   6.778   6.595
   36       -0.022  -0.178   0.017   6.778   6.595
```

| Spin | Highest filled level (eV) | Lowest empty level (eV) |
| --- | --- | --- |
| 1 | 3.7998 | 6.4929 |
| 2 | 0.6986 | 5.2540 |

The gap is 5.2540 − (3.7998) = 1.4542 eV.

### r²SCAN+U at U = 6 eV, in state F3-25

```
DAV:   8    -0.510268089170E+03    0.87705E-03   -0.32127E-03  6765   0.289E-01    0.108E+00
DAV:   9    -0.510268098389E+03   -0.92187E-05   -0.17124E-04  3915   0.695E-02
   1 F= -.51026810E+03 E0= -.51026810E+03  d E =-.286356E-61  mag=    34.0000

 magnetization (x)
# of ion       s       p       d       f       tot
   25        0.023   0.026   4.502   0.000   4.551
   26        0.023   0.026   4.502   0.000   4.552
   27        0.013   0.018   2.738  -0.000   2.769
   34       -0.021  -0.175   0.016   6.809   6.629
   35       -0.021  -0.175   0.016   6.808   6.628
   36       -0.022  -0.175   0.016   6.807   6.627
```

| Spin | Highest filled level (eV) | Lowest empty level (eV) |
| --- | --- | --- |
| 1 | 2.9427 | 6.4890 |
| 2 | 0.6867 | 6.0094 |

The gap is 6.0094 − (2.9427) = 3.0667 eV.

### r²SCAN+U at U = 8 eV, in state F3-25

```
DAV:  11    -0.508390055520E+03    0.17221E-04   -0.19575E-03  6450   0.256E-01    0.501E-01
DAV:  12    -0.508390052810E+03    0.27099E-05   -0.22540E-04  4185   0.103E-01
   1 F= -.50839005E+03 E0= -.50839005E+03  d E =-.173157E-54  mag=    34.0000

 magnetization (x)
# of ion       s       p       d       f       tot
   25        0.023   0.026   4.538   0.000   4.587
   26        0.023   0.026   4.539   0.000   4.588
   27        0.014   0.018   2.768  -0.000   2.799
   34       -0.021  -0.172   0.016   6.834   6.656
   35       -0.021  -0.172   0.016   6.833   6.655
   36       -0.021  -0.172   0.016   6.833   6.655
```

| Spin | Highest filled level (eV) | Lowest empty level (eV) |
| --- | --- | --- |
| 1 | 2.1833 | 6.5021 |
| 2 | 0.7033 | 6.7909 |

The gap is 6.5021 − (2.1833) = 4.3188 eV.

### r²SCAN+U at U = 10 eV, in state F3-25

```
DAV:  11    -0.506689682435E+03    0.69030E-04   -0.91062E-04  5385   0.182E-01    0.360E-01
DAV:  12    -0.506689682666E+03   -0.23142E-06   -0.19953E-04  4575   0.620E-02
   1 F= -.50668968E+03 E0= -.50668968E+03  d E =-.701498E-14  mag=    34.0000

 magnetization (x)
# of ion       s       p       d       f       tot
   25        0.023   0.025   4.571   0.000   4.619
   26        0.023   0.025   4.571   0.000   4.619
   27        0.014   0.017   2.790  -0.000   2.822
   34       -0.020  -0.169   0.015   6.857   6.683
   35       -0.020  -0.169   0.015   6.857   6.682
   36       -0.020  -0.169   0.015   6.857   6.682
```

| Spin | Highest filled level (eV) | Lowest empty level (eV) |
| --- | --- | --- |
| 1 | 1.3660 | 6.5089 |
| 2 | 0.7042 | 6.8261 |

The gap is 6.5089 − (1.3660) = 5.1429 eV.

### HSE06, in state F3-25

```
ENCUT = 500
LASPH = True
LMAXMIX = 6
EDIFF = 0.000144
ISMEAR = 0
SIGMA = 0.03
ISPIN = 2
GGA = PE
LHFCALC = True
HFSCREEN = 0.20787
PRECFOCK = Fast
ISTART = 1
ICHARG = 0
```

```
DAV:  11    -0.290858619789E+03   -0.16512E-03   -0.16292E-03  3192   0.161E-01    0.127E+00
DAV:  12    -0.290858752512E+03   -0.13272E-03   -0.12662E-03  2928   0.158E-01
   1 F= -.29085875E+03 E0= -.29085875E+03  d E =-.101885E-30  mag=    34.0000

 magnetization (x)
# of ion       s       p       d       f       tot
   25        0.017   0.026   4.387   0.000   4.430
   26        0.017   0.026   4.388   0.000   4.431
   27        0.010   0.017   2.652   0.000   2.679
   34        0.002  -0.051   0.015   6.747   6.713
   35        0.002  -0.051   0.016   6.745   6.712
   36        0.002  -0.051   0.016   6.745   6.712
```

| Spin | Highest filled level (eV) | Lowest empty level (eV) |
| --- | --- | --- |
| 1 | 3.4726 | 6.6598 |
| 2 | 0.1256 | 5.0282 |

The gap is 5.0282 − (3.4726) = 1.5556 eV.

The electrons didn't settle at U = 0 eV.

### Matching, in state F3-25

At U = 1 eV the cell's net moment isn't HSE06's 34 μB, so those runs are in another spin state, and are left out of the match.

The gap matches HSE06's at U = 4 + 2 × (1.5556 − 1.4542) / (3.0667 − 1.4542) = 4.13 eV. Between those runs, 0.1 eV of gap is worth 0.12 eV of U.

The gap reaches half of HSE06's at U = 2 + 2 × (0.7778 − 0.1156) / (1.4542 − 0.1156) = 2.99 eV. No shell that gets a U is given a lower one, so that the crystal stays clearly an insulator, as it is in HSE06.

Mn's mean d moment is already past HSE06's at U = 2 eV (4.4005 against 4.3875 μB), the lowest run that can be compared, so its match lies no higher.

Co's mean moment is 2.6520 μB in HSE06, and 2.6460 and 2.6980 at U = 2 and 4 eV. So U = 2 + 2 × (2.6520 − 2.6460) / (2.6980 − 2.6460) = 2.23 eV. The moment changes by 0.0260 μB per eV there, so its last printed digit is worth 0.04 eV. In quadrature these give ± 0.04 eV, which is numerical only.

Eu's mean f moment is already past HSE06's at U = 2 eV (6.7473 against 6.7457 μB), the lowest run that can be compared, so its match lies no higher.

## Wall times of this state's runs

```
VASP, r²SCAN+U at U = 4 eV, begun from free atoms: 36 atoms, 2×2×1 k-mesh, 672 s with any restarts, on 60 CPU cores (Intel(R) Xeon(R) Processor)
VASP, r²SCAN+U at U = 6 eV, begun from another U's orbitals: 36 atoms, 2×2×1 k-mesh, 193 s with any restarts, on 60 CPU cores (Intel(R) Xeon(R) Processor)
VASP, r²SCAN+U at U = 8 eV, begun from another U's orbitals: 36 atoms, 2×2×1 k-mesh, 199 s with any restarts, on 60 CPU cores (Intel(R) Xeon(R) Processor)
VASP, r²SCAN+U at U = 10 eV, begun from another U's orbitals: 36 atoms, 2×2×1 k-mesh, 202 s with any restarts, on 60 CPU cores (Intel(R) Xeon(R) Processor)
VASP, HSE06, begun from r²SCAN+U's orbitals: 36 atoms, 2×2×1 k-mesh, 1868 s with any restarts, on 40 CPU cores (Intel(R) Xeon(R) Processor)
```

## Limits

The open shells' moments start parallel. That need not be the lowest spin order, so gaps in another order or on another k-mesh will differ. There is no spin–orbit coupling, and the atoms are held where r²SCAN+rVV10 put them. The runs leave out rVV10. A U belongs to the projectors on which it acts, here those of VASP's Mn_sv_GW, Co_sv_GW, Eu_h, and doesn't carry over to another code or another PAW file. Plain r²SCAN makes this state a metal. On so few k-points a small gap may be only a spacing of levels. The scan gives the same U to every open shell, so its gaps answer to those shells together. No U of the scan gives Mn the moment that it has in HSE06. No U of the scan gives Co the moment that it has in HSE06. No U of the scan gives Eu the moment that it has in HSE06. The electrons didn't settle at U = 2 eV. The linear response of Mn (atom 25) in 36 atoms has no result, as its electrons didn't settle. The linear response of Co (atom 27) in 36 atoms has no result, as its electrons didn't settle. The linear response of Eu (atom 36) in 36 atoms has no result, as its electrons didn't settle. The adopted U was fixed earlier, on state F3-25 of polymorph F3, and can differ from this state's. Eu's moment doesn't fix its U, so by convention it takes the common U at which the gap matches. The scan doesn't tell how much each shell's U adds to that gap. Mn's U is the one at which the scan that fixed it, on polymorph F3, reaches half of HSE06's gap with one U on the shells. In another state, or beside another shell's higher U, the gap may differ. Co's U is the one at which the scan that fixed it, on polymorph F3, reaches half of HSE06's gap with one U on the shells. In another state, or beside another shell's higher U, the gap may differ.
